# Growing a film: the amorphous limit and substrates: BaZn3Au5, polymorph S248

BaZn3Au5 is treated as an alloy, with no charges.

Five copies of S1, of 108 atoms each, were melted in the learned potential at 1600 K, which is superheated and no melting point, and held there for 8 ps. Each liquid was relaxed as it stood, and also cooled from 1200 to 320 K at 27.5 K/ps and then relaxed.

To melt it, the crystal was expanded and heated in steps. The slowest element's mean square displacement in each step, as the median of the five, and then in each held liquid over its second half:
```
1200 K  1.91 Å²
1600 K  5.21 Å²
in the liquids: 8.6 4.4 6.2 6.9 7.3 Å²
```

Energies in meV/atom at 0 K. Strongest Bragg peak (S1 has 0.94; above 0.5 not counted as a glass).
```
melt  quench   E - E(S1)  V/V(S1)  Bragg peak
   1  at once      +94.0     1.02        0.15
   2  at once      +95.1     1.02        0.26
   3  at once      +92.2     1.02        0.15
   4  at once      +91.5     1.02        0.20
   5  at once     +106.1     1.03        0.14
   1  cooled       +80.0     1.01        0.23
   2  cooled       +77.7     1.01        0.21
   3  cooled       +75.9     1.02        0.18
   4  cooled       +69.9     1.02        0.19
   5  cooled       +81.6     1.01        0.17
at once: 5 glasses, lowest +91.5, mean +95.8, standard deviation 5.9
cooled: 5 glasses, lowest +69.9, mean +77.0, standard deviation 4.5
```

The samples are small and were cooled in picoseconds, so a real amorphous film would lie lower, and the limit is an upper bound. The standard deviation is between melts, and leaves out the error of the potential. Only lattices were compared, with nothing calculated of the interface or of reactions at it. Matches in large cells often arise by chance.

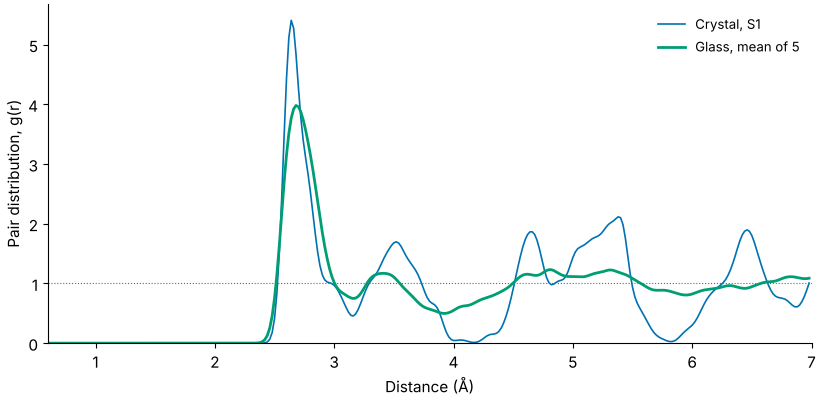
The pair distribution of all atoms in S1 and in the cooled glasses, broadened by 0.05 Å.

Each close polymorph's matches follow. Planes are indexed in the conventional cell on the first line, and a positive strain stretches the film.

```
S248: P1, a b c 5.535 7.368 9.142, angles 79.8 81.9 87.0, from DFT
substrate  face        film plane  cells, film:substrate  area (Å²)  film's strains (%)
Cu         (1 1 1)     (0 1 0)                      2:18       98.8  +0.01 -1.38
ZnO        (0 0 0 1)   (0 1 0)                      2:11       99.4  +1.19 -1.93
MgF2       (1 1 0)     (0 1 0)                       2:5       98.4  +1.12 -2.83
substrates that match: 3 of 29
```

```
F1: P-1, a b c 5.447 8.077 24.078, angles 90.0 90.4 92.5, from DFT, at this ordering's positions with shared sites taken as one
substrate  face        film plane  cells, film:substrate  area (Å²)  film's strains (%)
SiC        (0 0 0 1)   (0 0 1)                      2:11       90.0  +1.86 +0.53
CaF2       (0 0 1)     (0 0 1)                       2:6       87.9  +2.31 -2.28
Si         (0 0 1)     (0 0 1)                       2:6       88.6  +2.72 -1.89
GaP        (0 0 1)     (0 0 1)                       2:6       88.8  +2.81 -1.80
AlN        (0 0 0 1)   (0 0 1)                      2:11       91.6  +2.77 +1.43
substrates that match: 5 of 29
```

Those substrates' conventional cells, in Å, as relaxed in r²SCAN+rVV10:
```
Cu       Fm-3m     3.561 3.561 3.561
ZnO      P6_3mc    3.231 3.231 5.201
MgF2     P4_2/mnm  4.595 4.595 3.030
SiC      P6_3mc    3.074 3.074 10.063
CaF2     Fm-3m     5.413 5.413 5.413
Si       Fd-3m     5.434 5.434 5.434
GaP      F-43m     5.439 5.439 5.439
AlN      P6_3mc    3.101 3.101 4.969
```
